# Electron–phonon coupling and superconductivity: SrNb5Pt3, polymorph F1

SrNb5Pt3 is treated as an alloy, with no charges.

## Electron–phonon coupling and superconductivity of SrNb5Pt3 in polymorph F1

Structure: F1-1 (P1), 36 atoms; these results are for that ordering alone

Phonons scatter a metal's electrons between states at the Fermi level, and the strength λ of that scattering sets their extra mass and whether they pair. It is λ = N Σ ⟨|∂H/∂q|²⟩/ω², summed over the modes of a supercell, where N is its density of states for one spin, q is a mode's mass-weighted amplitude, and the mean is over pairs of states at the Fermi level.

The modes are sorted by frequency into groups. A group's modes are displaced together, each by A/ω with a random sign, so that the mean square change ΔH of the Hamiltonian is A² times the group's sum, apart from cross terms that average out over patterns of signs. A is set so that no atom moves by more than 0.04 Å. VASP calculates each arrangement forward and reversed. Its Hamiltonian is rebuilt among the states at rest within 2 eV of the Fermi level, from its levels and the overlaps of the smooth orbitals, and ΔH is half the difference of the two.

Gaussians stand for the Fermi surface, and their width is their standard deviation. S is the weighted sum of |ΔH|² over pairs of different states, and P their weight. Pairs that lie too close in wave vector for the supercell to tell apart have the rest of the weight, n² − P, where n is the mesh's own density of states. They take D, the variance of the states' own shifts. So the mean square is [S + (n² − P) D]/n², or S/P where P exceeds n².

The modes are those of the learned potential PET-MAD. The same runs correct their stiffness: r is DFT's restoring work on a group, −Σ F·u over the atoms' forces and displacements, over the potential's, which is A² for each mode. A group's coupling is then λ = N × mean square/(A² r), and its frequency is the potential's times √r.

### The density of states

The electron density of the primitive cell of 36 atoms was converged on a mesh of 4×4×2, in r²SCAN+rVV10:

```
ENCUT = 500
EDIFF = 3.6e-06
NBANDS = 291
ISMEAR = 0
SIGMA = 0.15
METAGGA = R2SCAN
LUSE_VDW = True
BPARAM = 11.95
CPARAM = 0.0093
ISYM = -1
```

```
       N       E                     dE             d eps       ncg     rms          rms(c)
DAV:   1    -0.138400074934E+04   -0.13840E+04   -0.21842E+02 15680   0.535E+01    0.101E+02
DAV:   2    -0.298260400996E+04   -0.15986E+04   -0.16705E+04 15490   0.157E+02    0.594E+02
DAV:   3    -0.204348509359E+04    0.93912E+03   -0.33760E+03 13780   0.150E+02    0.297E+02
DAV:   4    -0.129059356536E+04    0.75289E+03   -0.13163E+03 14770   0.704E+01    0.149E+02
DAV:   5    -0.124852762594E+04    0.42066E+02   -0.84129E+02 13740   0.544E+01    0.906E+01
DAV:   6    -0.124467775198E+04    0.38499E+01   -0.25280E+02 14470   0.281E+01    0.587E+01
DAV:   7    -0.123473477159E+04    0.99430E+01   -0.92463E+01 14790   0.218E+01    0.437E+01
DAV:   8    -0.123015938494E+04    0.45754E+01   -0.69682E+01 14910   0.210E+01    0.331E+01
DAV:   9    -0.122528637638E+04    0.48730E+01   -0.32472E+01 14350   0.134E+01    0.246E+01
DAV:  10    -0.122562103090E+04   -0.33465E+00   -0.13418E+01 14550   0.958E+00    0.212E+01
DAV:  11    -0.122532542398E+04    0.29561E+00   -0.29272E+00 14210   0.512E+00    0.193E+01
DAV:  12    -0.122562698058E+04   -0.30156E+00   -0.12914E+00 15100   0.356E+00    0.150E+01
DAV:  13    -0.122543070649E+04    0.19627E+00   -0.66179E-01 14600   0.255E+00    0.135E+01
DAV:  14    -0.122535256810E+04    0.78138E-01   -0.21394E-01 15050   0.152E+00    0.125E+01
DAV:  15    -0.122529252222E+04    0.60046E-01   -0.68785E-02 14660   0.743E-01    0.117E+01
DAV:  16    -0.122517799504E+04    0.11453E+00   -0.82524E-02 15260   0.629E-01    0.103E+01
DAV:  17    -0.122504455115E+04    0.13344E+00   -0.12835E-01 15730   0.873E-01    0.781E+00
DAV:  18    -0.122503410046E+04    0.10451E-01   -0.68506E-02 15220   0.618E-01    0.649E+00
DAV:  19    -0.122501850471E+04    0.15596E-01   -0.20800E-02 15150   0.341E-01    0.589E+00
DAV:  20    -0.122500504975E+04    0.13455E-01   -0.13193E-02 14930   0.359E-01    0.563E+00
DAV:  21    -0.122499819924E+04    0.68505E-02   -0.11306E-02 15380   0.242E-01    0.521E+00
DAV:  22    -0.122498693116E+04    0.11268E-01   -0.11346E-02 15050   0.300E-01    0.405E+00
DAV:  23    -0.122497743659E+04    0.94946E-02   -0.13289E-02 14910   0.338E-01    0.277E+00
DAV:  24    -0.122497260548E+04    0.48311E-02   -0.85916E-03 15660   0.240E-01    0.215E+00
DAV:  25    -0.122497127577E+04    0.13297E-02   -0.43770E-03 14930   0.193E-01    0.164E+00
DAV:  26    -0.122496916935E+04    0.21064E-02   -0.33822E-03 15080   0.150E-01    0.116E+00
DAV:  27    -0.122496721607E+04    0.19533E-02   -0.56313E-03 15600   0.186E-01    0.392E-01
DAV:  28    -0.122496763489E+04   -0.41882E-03   -0.20243E-03 14110   0.135E-01    0.460E-01
DAV:  29    -0.122496748712E+04    0.14777E-03   -0.73414E-04 14670   0.631E-02    0.381E-01
DAV:  30    -0.122496743996E+04    0.47162E-04   -0.18573E-04 14420   0.314E-02    0.344E-01
DAV:  31    -0.122496739253E+04    0.47433E-04   -0.25465E-05  9820   0.146E-02    0.306E-01
DAV:  32    -0.122496718383E+04    0.20869E-03   -0.44794E-04 14120   0.551E-02    0.138E-01
DAV:  33    -0.122496721725E+04   -0.33416E-04   -0.32776E-04 14880   0.438E-02    0.875E-02
DAV:  34    -0.122496721232E+04    0.49253E-05   -0.46182E-05 10920   0.193E-02    0.756E-02
DAV:  35    -0.122496720911E+04    0.32127E-05   -0.48838E-06  6270   0.700E-03
   1 F= -.12249672E+04 E0= -.12248141E+04  d E =-.306312E+00
 E-fermi :   9.8310
```

With that density and the kinetic-energy density held, the levels were found again on a mesh of 8×8×3, where the electrons fill them to 9.8249 eV. That mesh gives:

| Gaussians' width (eV) | States per eV, spin and cell at the Fermi level |
| --- | --- |
| 0.05 | 12.6951 |
| 0.1 | 11.9572 |
| 0.15 | 11.8037 |
| 0.2 | 11.9858 |
| 0.3 | 12.5755 |

With Gaussians of 0.1 eV, from −1 to +1 eV about the Fermi level in steps of 0.05 eV, it is:

```
17.857 17.080 16.614 16.489 16.570 16.670 16.625 16.336 15.812 15.174 14.582 14.119 13.750 13.390 12.996 12.614 12.345 12.251 12.268 12.223 11.957 11.478 11.011 10.878 11.243 12.001 12.902 13.710 14.257 14.500 14.577 14.752 15.227 16.005 16.906 17.695 18.203 18.392 18.315 18.035 17.582
```

λ and the Sommerfeld coefficient take the density of states at 0.05 eV, 0.705 per eV and atom, the narrowest width that agrees within a tenth with the 0.680 of the carriers' calculation, which interpolates the bands and smears them as at 300 K. Their difference is taken as its error, which that choice keeps under a tenth.

### The main supercell, of 72 atoms

Its vectors are 9.28, 9.28 and 15.78 Å long. The potential's phonons, in THz, are:

```
0.56 0.98 1.06 1.09 1.12 1.17 1.22 1.32 1.36 1.40 1.41 1.50 1.52 1.52 1.56 1.61
1.72 1.75 1.75 1.84 1.87 1.90 1.92 1.93 1.95 2.03 2.05 2.06 2.09 2.10 2.12 2.14
2.15 2.19 2.20 2.22 2.25 2.26 2.28 2.29 2.32 2.32 2.34 2.35 2.36 2.37 2.39 2.40
2.42 2.44 2.47 2.49 2.50 2.52 2.55 2.58 2.59 2.59 2.61 2.62 2.65 2.68 2.70 2.71
2.73 2.74 2.74 2.75 2.75 2.77 2.88 2.88 2.96 2.99 2.99 3.09 3.11 3.12 3.18 3.18
3.23 3.27 3.31 3.34 3.38 3.38 3.39 3.40 3.44 3.47 3.47 3.53 3.70 3.71 3.72 3.76
3.76 3.77 3.80 3.81 3.83 3.86 3.88 3.90 3.99 4.01 4.02 4.11 4.12 4.13 4.14 4.14
4.15 4.16 4.18 4.20 4.20 4.28 4.28 4.32 4.32 4.36 4.38 4.43 4.47 4.48 4.48 4.51
4.54 4.59 4.60 4.62 4.63 4.72 4.72 4.74 4.76 4.77 4.80 4.82 4.83 4.87 4.87 4.89
4.92 4.92 4.95 4.99 5.03 5.04 5.11 5.13 5.16 5.17 5.17 5.23 5.23 5.24 5.26 5.27
5.30 5.36 5.38 5.45 5.45 5.47 5.49 5.50 5.52 5.53 5.55 5.56 5.57 5.60 5.61 5.62
5.63 5.64 5.72 5.74 5.75 5.79 5.81 5.85 5.88 5.91 5.92 5.99 6.00 6.01 6.02 6.06
6.07 6.11 6.11 6.14 6.15 6.16 6.18 6.19 6.25 6.26 6.28 6.31 6.32 6.44 6.45 6.69
6.80 7.06 7.07 7.16 7.27
```

| Group | Modes | From (THz) | To (THz) | Geometric mean (THz) | Share on Sr | Share on Nb | Share on Pt |
| --- | --- | --- | --- | --- | --- | --- | --- |
| 1 | 11 | 0.56 | 1.41 | 1.12 | 0.04 | 0.25 | 0.72 |
| 2 | 29 | 1.50 | 2.29 | 1.94 | 0.09 | 0.18 | 0.73 |
| 3 | 48 | 2.32 | 3.40 | 2.76 | 0.14 | 0.22 | 0.64 |
| 4 | 58 | 3.44 | 4.92 | 4.24 | 0.19 | 0.70 | 0.11 |
| 5 | 67 | 4.95 | 7.27 | 5.78 | 0.05 | 0.89 | 0.07 |

At rest, on a 3×3×2 mesh of 9 distinct wave vectors, VASP gave the lines below. Each batch of displaced runs had its own run at rest, so n and P can differ in their last digits from those shown.

```
       N       E                     dE             d eps       ncg     rms          rms(c)
DAV:   1     0.117673329341E+05    0.11767E+05   -0.65943E+05 11325   0.186E+03
DAV:   2    -0.166397765108E+04   -0.13431E+05   -0.13125E+05 15150   0.860E+02
DAV:   3    -0.311437126890E+04   -0.14504E+04   -0.14103E+04 17835   0.253E+02
DAV:   4    -0.320229976459E+04   -0.87928E+02   -0.83025E+02 17025   0.532E+01
DAV:   5    -0.321243204612E+04   -0.10132E+02   -0.96583E+01 17940   0.147E+01
DAV:   6    -0.321400688062E+04   -0.15748E+01   -0.15008E+01 17625   0.387E+00    0.801E+02
DAV:   7    -0.247512376232E+04    0.73888E+03   -0.12314E+02 14835   0.209E+01    0.544E+02
DAV:   8    -0.245946440447E+04    0.15659E+02   -0.45383E+01 16395   0.105E+01    0.412E+02
DAV:   9    -0.247193853070E+04   -0.12474E+02   -0.25417E+02 15960   0.268E+01    0.133E+02
DAV:  10    -0.248556826145E+04   -0.13630E+02   -0.58790E+01 14235   0.145E+01    0.585E+01
DAV:  11    -0.246769072057E+04    0.17878E+02   -0.15127E+01 16230   0.689E+00    0.520E+01
DAV:  12    -0.245586419095E+04    0.11827E+02   -0.37533E+01 16500   0.765E+00    0.583E+01
DAV:  13    -0.245564841180E+04    0.21578E+00   -0.43389E+00 14955   0.397E+00    0.600E+01
DAV:  14    -0.245414939516E+04    0.14990E+01   -0.20548E+00 15720   0.191E+00    0.630E+01
DAV:  15    -0.245130359313E+04    0.28458E+01   -0.49716E+00 15090   0.426E+00    0.464E+01
DAV:  16    -0.245082420721E+04    0.47939E+00   -0.25853E+00 15825   0.258E+00    0.471E+01
DAV:  17    -0.245057598936E+04    0.24822E+00   -0.24736E-01 16290   0.108E+00    0.415E+01
DAV:  18    -0.245014887376E+04    0.42712E+00   -0.10560E+00 15210   0.198E+00    0.274E+01
DAV:  19    -0.245011613692E+04    0.32737E-01   -0.59574E-01 16380   0.129E+00    0.237E+01
DAV:  20    -0.245010990899E+04    0.62279E-02   -0.59372E-02 15210   0.547E-01    0.207E+01
DAV:  21    -0.245011833906E+04   -0.84301E-02   -0.55687E-02 16410   0.383E-01    0.113E+01
DAV:  22    -0.245011067705E+04    0.76620E-02   -0.15042E-02 15375   0.241E-01    0.101E+01
DAV:  23    -0.245010761344E+04    0.30636E-02   -0.44974E-02 15990   0.309E-01    0.509E+00
DAV:  24    -0.245010810863E+04   -0.49519E-03   -0.59509E-03 15135   0.147E-01    0.383E+00
DAV:  25    -0.245010593959E+04    0.21690E-02   -0.41999E-03 16185   0.146E-01    0.154E+00
DAV:  26    -0.245010554003E+04    0.39956E-03   -0.72927E-03 17145   0.143E-01    0.108E+00
DAV:  27    -0.245010575960E+04   -0.21956E-03   -0.15274E-03 15975   0.678E-02    0.994E-01
DAV:  28    -0.245010525810E+04    0.50150E-03   -0.15088E-03 15675   0.771E-02    0.627E-01
DAV:  29    -0.245010523984E+04    0.18256E-04   -0.65118E-04 15615   0.440E-02    0.463E-01
DAV:  30    -0.245010522064E+04    0.19203E-04   -0.15993E-04 10665   0.243E-02
   1 F= -.24501052E+04 E0= -.24498305E+04  d E =-.549523E+00
 E-fermi :   9.8275
```

The root mean square force is 0.022 eV/Å. The levels within 0.45 eV of the Fermi level, measured from it, are:

```
(0, 0, 0.25): −0.439 −0.426 −0.325 −0.321 −0.288 −0.180 −0.160 −0.150 −0.126 −0.065 −0.003 0.086 0.193 0.224 0.238 0.293 0.360 0.385
(0, 0.333, −0.25): −0.406 −0.393 −0.389 −0.321 −0.304 −0.233 −0.151 −0.121 −0.068 −0.013 −0.004 0.067 0.070 0.130 0.190 0.240 0.260 0.340 0.372 0.412 0.421 0.445
(0, 0.333, 0.25): −0.421 −0.392 −0.381 −0.349 −0.328 −0.278 −0.135 −0.113 −0.089 −0.019 0.012 0.055 0.070 0.097 0.201 0.237 0.248 0.320 0.358 0.376 0.408 0.442
(0.333, −0.333, −0.25): −0.326 −0.320 −0.281 −0.243 −0.174 −0.143 −0.096 −0.087 −0.062 −0.010 0.001 0.061 0.066 0.094 0.134 0.155 0.189 0.271 0.280 0.328 0.346 0.445
(0.333, −0.333, 0.25): −0.427 −0.331 −0.321 −0.275 −0.230 −0.178 −0.140 −0.119 −0.092 −0.065 −0.021 0.048 0.063 0.069 0.088 0.140 0.149 0.177 0.262 0.281 0.332 0.383
(0.333, 0, −0.25): −0.417 −0.390 −0.375 −0.365 −0.307 −0.280 −0.176 −0.084 −0.050 −0.002 0.007 0.066 0.070 0.088 0.202 0.227 0.236 0.362 0.378 0.411 0.428 0.445
(0.333, 0, 0.25): −0.440 −0.414 −0.400 −0.389 −0.325 −0.301 −0.211 −0.162 −0.148 −0.087 −0.020 0.001 0.050 0.073 0.130 0.221 0.242 0.261 0.316 0.333 0.385 0.404 0.434
(0.333, 0.333, −0.25): −0.444 −0.418 −0.379 −0.363 −0.345 −0.304 −0.276 −0.228 −0.171 −0.147 −0.113 −0.091 −0.049 0.010 0.050 0.063 0.187 0.204 0.251 0.294 0.303 0.337 0.367 0.374 0.411
(0.333, 0.333, 0.25): −0.430 −0.414 −0.388 −0.360 −0.300 −0.286 −0.223 −0.190 −0.148 −0.108 −0.061 −0.039 0.010 0.091 0.109 0.170 0.198 0.256 0.292 0.328 0.333 0.353 0.401 0.413
```

With Gaussians of 0.15 eV this mesh has n = 23.9350 states per eV and spin, and its pairs of different states have the weight P = 539.6572 per eV².

As an example of the elements, these are the sizes in meV of pattern 2's ΔH among the levels nearest the Fermi level at (0.333, −0.333, −0.25), which lie at −0.087, −0.062, −0.010, 0.001, 0.061 and 0.066 eV:

```
Group 1
   0.03    4.72    1.67    1.24    0.18    2.01
   4.72    1.54    2.97    3.72    4.24    3.44
   1.67    2.97    4.00    2.09    1.61    2.43
   1.24    3.72    2.09    1.77    3.35    1.52
   0.18    4.24    1.61    3.35    1.13    2.03
   2.01    3.44    2.43    1.52    2.03    3.72
Group 2
   2.15    3.71    2.65    2.53    3.00    4.14
   3.71    0.95    3.43    2.35    2.69    8.68
   2.65    3.43    1.53    3.12    6.86    1.35
   2.53    2.35    3.12    0.80    2.68    3.31
   3.00    2.69    6.86    2.68    0.22    4.53
   4.14    8.68    1.35    3.31    4.53    0.96
Group 3
   3.55    3.43    5.40    5.54    4.04    5.91
   3.43    3.08    3.48    4.51    2.08    3.00
   5.40    3.48    3.04    2.71    2.61    1.95
   5.54    4.51    2.71    0.98    1.93    2.24
   4.04    2.08    2.61    1.93    6.65    2.10
   5.91    3.00    1.95    2.24    2.10    5.37
Group 4
   0.60    2.18    6.25    1.90    1.47    1.83
   2.18    6.09    0.25    3.74    1.50    4.54
   6.25    0.25    0.62    2.30    0.64    0.71
   1.90    3.74    2.30    1.68    2.96    2.50
   1.47    1.50    0.64    2.96    1.34    2.76
   1.83    4.54    0.71    2.50    2.76    2.73
Group 5
  12.91    2.39   11.38    5.55    5.19    6.01
   2.39    6.64    6.24    1.63    2.70    3.19
  11.38    6.24    4.77    1.99    6.24    2.82
   5.55    1.63    1.99    2.33    0.53    6.75
   5.19    2.70    6.24    0.53    5.02    4.31
   6.01    3.19    2.82    6.75    4.31    7.47
```

Pattern 2. VASP's last line for each group, forward and then reversed:

```
   1 F= -.24500956E+04 E0= -.24498219E+04  d E =-.547460E+00
   1 F= -.24500933E+04 E0= -.24498173E+04  d E =-.551947E+00
   1 F= -.24500709E+04 E0= -.24497969E+04  d E =-.548085E+00
   1 F= -.24500714E+04 E0= -.24497959E+04  d E =-.551031E+00
   1 F= -.24500569E+04 E0= -.24497850E+04  d E =-.543860E+00
   1 F= -.24500596E+04 E0= -.24497818E+04  d E =-.555676E+00
   1 F= -.24500211E+04 E0= -.24497450E+04  d E =-.552169E+00
   1 F= -.24500202E+04 E0= -.24497465E+04  d E =-.547580E+00
   1 F= -.24499438E+04 E0= -.24496704E+04  d E =-.546772E+00
   1 F= -.24499660E+04 E0= -.24496891E+04  d E =-.553835E+00
```

| Group | A² (meV) | DFT's work (meV) | S (meV²/eV²) | D (meV²) | Mean square (meV²) | Its λ |
| --- | --- | --- | --- | --- | --- | --- |
| 1 | 1.1072 | 23.38 | 4073.600 | 5.056 | 7.404 | 0.0938 |
| 2 | 1.9396 | 68.50 | 6876.378 | 9.353 | 12.546 | 0.1263 |
| 3 | 1.6963 | 93.65 | 5300.993 | 17.570 | 10.272 | 0.1336 |
| 4 | 2.4377 | 168.85 | 6815.364 | 11.623 | 12.571 | 0.1093 |
| 5 | 4.0347 | 299.99 | 10866.252 | 35.338 | 21.017 | 0.1155 |

Pattern 3. VASP's last line for each group, forward and then reversed:

```
   1 F= -.24500964E+04 E0= -.24498206E+04  d E =-.551624E+00
   1 F= -.24500984E+04 E0= -.24498247E+04  d E =-.547429E+00
   1 F= -.24500760E+04 E0= -.24498007E+04  d E =-.550745E+00
   1 F= -.24500766E+04 E0= -.24498023E+04  d E =-.548483E+00
   1 F= -.24500340E+04 E0= -.24497576E+04  d E =-.552928E+00
   1 F= -.24500214E+04 E0= -.24497481E+04  d E =-.546615E+00
   1 F= -.24500065E+04 E0= -.24497318E+04  d E =-.549428E+00
   1 F= -.24500104E+04 E0= -.24497355E+04  d E =-.549717E+00
   1 F= -.24499423E+04 E0= -.24496706E+04  d E =-.543496E+00
   1 F= -.24499318E+04 E0= -.24496541E+04  d E =-.555557E+00
```

| Group | A² (meV) | DFT's work (meV) | S (meV²/eV²) | D (meV²) | Mean square (meV²) | Its λ |
| --- | --- | --- | --- | --- | --- | --- |
| 1 | 0.8512 | 15.90 | 3431.222 | 3.938 | 6.218 | 0.1025 |
| 2 | 1.4296 | 57.29 | 4322.827 | 9.775 | 8.113 | 0.1108 |
| 3 | 2.8068 | 155.20 | 8463.940 | 18.871 | 15.869 | 0.1247 |
| 4 | 2.7755 | 193.47 | 7789.599 | 13.398 | 14.374 | 0.1098 |
| 5 | 4.2424 | 335.82 | 11158.431 | 27.340 | 21.063 | 0.1100 |

Here N = 2 × 12.6951 = 25.3901 per eV, which is kept at every width. Pattern 1 wasn't run to its end, and isn't used. Averaged over the patterns:

| Group | r | Frequency times √r (THz) | λ at 0.05 eV | λ at 0.1 eV | λ at 0.15 eV | λ at 0.2 eV | λ at 0.3 eV |
| --- | --- | --- | --- | --- | --- | --- | --- |
| 1 | 1.809 | 1.51 | 0.0884 | 0.0969 | 0.0982 | 0.0989 | 0.0988 |
| 2 | 1.300 | 2.21 | 0.1080 | 0.1138 | 0.1186 | 0.1218 | 0.1244 |
| 3 | 1.151 | 2.96 | 0.1483 | 0.1342 | 0.1291 | 0.1274 | 0.1256 |
| 4 | 1.198 | 4.64 | 0.1067 | 0.1070 | 0.1095 | 0.1122 | 0.1168 |
| 5 | 1.146 | 6.19 | 0.1136 | 0.1126 | 0.1127 | 0.1166 | 0.1225 |
| Sum |  |  | 0.5651 | 0.5645 | 0.5682 | 0.5768 | 0.5882 |

### The small supercell, of 36 atoms

Its vectors are 6.43, 6.69 and 15.78 Å long. The potential's phonons, in THz, are:

```
0.98 1.12 1.17 1.40 1.41 1.56 1.61 1.72 1.75 1.84 1.90 1.92 1.95 2.05 2.06 2.14
2.26 2.28 2.34 2.36 2.37 2.40 2.42 2.47 2.50 2.52 2.55 2.58 2.59 2.61 2.62 2.70
2.73 2.74 2.75 2.77 2.88 2.96 2.99 3.12 3.18 3.38 3.39 3.40 3.47 3.53 3.70 3.77
3.90 3.99 4.02 4.12 4.14 4.18 4.20 4.28 4.32 4.38 4.43 4.48 4.51 4.54 4.60 4.62
4.63 4.72 4.74 4.76 4.80 4.83 4.87 4.92 5.03 5.04 5.11 5.16 5.17 5.23 5.24 5.36
5.38 5.45 5.49 5.50 5.53 5.55 5.56 5.64 5.81 5.88 6.01 6.02 6.06 6.11 6.14 6.15
6.26 6.31 6.45 6.69 6.80 7.06 7.07 7.16 7.27
```

| Group | Modes | From (THz) | To (THz) | Geometric mean (THz) | Share on Sr | Share on Nb | Share on Pt |
| --- | --- | --- | --- | --- | --- | --- | --- |
| 1 | 9 | 0.98 | 1.75 | 1.39 | 0.15 | 0.21 | 0.64 |
| 2 | 22 | 1.84 | 2.62 | 2.29 | 0.12 | 0.15 | 0.73 |
| 3 | 17 | 2.70 | 3.77 | 3.13 | 0.15 | 0.38 | 0.46 |
| 4 | 31 | 3.90 | 5.24 | 4.60 | 0.13 | 0.76 | 0.11 |
| 5 | 26 | 5.36 | 7.27 | 6.08 | 0.04 | 0.91 | 0.05 |

At rest, on a 4×4×2 mesh of 16 distinct wave vectors, VASP gave the lines below. Each batch of displaced runs had its own run at rest, so n and P can differ in their last digits from those shown.

```
       N       E                     dE             d eps       ncg     rms          rms(c)
DAV:   1    -0.138400000052E+04   -0.13840E+04   -0.21842E+02 15680   0.535E+01    0.101E+02
DAV:   2    -0.298259443595E+04   -0.15986E+04   -0.16705E+04 15490   0.157E+02    0.594E+02
DAV:   3    -0.204346806592E+04    0.93913E+03   -0.33760E+03 13780   0.150E+02    0.297E+02
DAV:   4    -0.129059024910E+04    0.75288E+03   -0.13162E+03 14770   0.704E+01    0.149E+02
DAV:   5    -0.124852743247E+04    0.42063E+02   -0.84129E+02 13740   0.544E+01    0.906E+01
DAV:   6    -0.124467692196E+04    0.38505E+01   -0.25279E+02 14470   0.281E+01    0.587E+01
DAV:   7    -0.123473470291E+04    0.99422E+01   -0.92459E+01 14790   0.218E+01    0.437E+01
DAV:   8    -0.123015944572E+04    0.45753E+01   -0.69678E+01 14910   0.210E+01    0.331E+01
DAV:   9    -0.122528654590E+04    0.48729E+01   -0.32469E+01 14350   0.134E+01    0.246E+01
DAV:  10    -0.122562098434E+04   -0.33444E+00   -0.13412E+01 14540   0.958E+00    0.212E+01
DAV:  11    -0.122532570139E+04    0.29528E+00   -0.29303E+00 14210   0.512E+00    0.193E+01
DAV:  12    -0.122562706415E+04   -0.30136E+00   -0.12903E+00 15100   0.356E+00    0.150E+01
DAV:  13    -0.122543048321E+04    0.19658E+00   -0.66140E-01 14590   0.255E+00    0.135E+01
DAV:  14    -0.122535216485E+04    0.78318E-01   -0.21401E-01 15060   0.152E+00    0.125E+01
DAV:  15    -0.122529219132E+04    0.59974E-01   -0.68801E-02 14670   0.743E-01    0.117E+01
DAV:  16    -0.122517710865E+04    0.11508E+00   -0.83229E-02 15250   0.633E-01    0.103E+01
DAV:  17    -0.122504448620E+04    0.13262E+00   -0.12675E-01 15750   0.869E-01    0.781E+00
DAV:  18    -0.122503415930E+04    0.10327E-01   -0.66339E-02 15170   0.608E-01    0.650E+00
DAV:  19    -0.122501909714E+04    0.15062E-01   -0.20031E-02 15150   0.331E-01    0.593E+00
DAV:  20    -0.122500608164E+04    0.13015E-01   -0.11924E-02 14890   0.344E-01    0.567E+00
DAV:  21    -0.122499841097E+04    0.76707E-02   -0.13572E-02 15300   0.270E-01    0.523E+00
DAV:  22    -0.122498599754E+04    0.12413E-01   -0.12082E-02 15080   0.324E-01    0.395E+00
DAV:  23    -0.122497740750E+04    0.85900E-02   -0.11928E-02 15080   0.309E-01    0.281E+00
DAV:  24    -0.122497377376E+04    0.36337E-02   -0.63162E-03 15550   0.202E-01    0.227E+00
DAV:  25    -0.122497150118E+04    0.22726E-02   -0.46654E-03 15080   0.203E-01    0.170E+00
DAV:  26    -0.122496914819E+04    0.23530E-02   -0.41276E-03 15060   0.163E-01    0.118E+00
DAV:  27    -0.122496716498E+04    0.19832E-02   -0.59343E-03 15770   0.191E-01    0.397E-01
DAV:  28    -0.122496756190E+04   -0.39692E-03   -0.16092E-03 13940   0.120E-01    0.469E-01
DAV:  29    -0.122496739800E+04    0.16390E-03   -0.74699E-04 15090   0.642E-02    0.330E-01
DAV:  30    -0.122496738873E+04    0.92698E-05   -0.19846E-04 14490   0.337E-02    0.303E-01
DAV:  31    -0.122496734894E+04    0.39784E-04   -0.46248E-05 11130   0.194E-02    0.254E-01
DAV:  32    -0.122496718331E+04    0.16563E-03   -0.79637E-04 15230   0.761E-02    0.118E-01
DAV:  33    -0.122496722435E+04   -0.41032E-04   -0.19556E-04 13430   0.313E-02    0.942E-02
DAV:  34    -0.122496722566E+04   -0.13109E-05   -0.20085E-05  9730   0.135E-02
   1 F= -.12249672E+04 E0= -.12248141E+04  d E =-.306294E+00
 E-fermi :   9.8309
```

The root mean square force is 0.035 eV/Å. The levels within 0.45 eV of the Fermi level, measured from it, are:

```
(0.125, −0.375, −0.25): −0.365 −0.342 −0.320 −0.220 −0.153 −0.035 0.002 0.050 0.122 0.201 0.260 0.302 0.346
(0.125, −0.375, 0.25): −0.404 −0.352 −0.296 −0.221 −0.119 −0.082 −0.026 0.021 0.110 0.204 0.285 0.316 0.364
(0.125, −0.125, −0.25): −0.412 −0.392 −0.354 −0.295 −0.113 −0.057 −0.001 0.071 0.152 0.235 0.281 0.365 0.432
(0.125, −0.125, 0.25): −0.391 −0.360 −0.319 −0.253 −0.123 −0.076 0.014 0.040 0.147 0.277 0.307 0.342 0.368 0.425
(0.125, 0.125, −0.25): −0.400 −0.366 −0.309 −0.252 −0.110 −0.046 0.015 0.066 0.136 0.251 0.307 0.378 0.431
(0.125, 0.125, 0.25): −0.413 −0.379 −0.338 −0.318 −0.133 −0.048 −0.023 0.049 0.152 0.242 0.280 0.334 0.359 0.441
(0.125, 0.375, −0.25): −0.383 −0.362 −0.297 −0.222 −0.131 −0.065 −0.005 0.021 0.098 0.200 0.282 0.319 0.357
(0.125, 0.375, 0.25): −0.377 −0.334 −0.310 −0.236 −0.144 −0.055 −0.025 0.045 0.157 0.203 0.260 0.307 0.353
(0.375, −0.375, −0.25): −0.349 −0.185 −0.066 0.129 0.292 0.389
(0.375, −0.375, 0.25): −0.425 −0.336 −0.113 −0.069 0.122 0.288 0.406
(0.375, −0.125, −0.25): −0.395 −0.320 −0.258 −0.102 −0.083 −0.037 −0.002 0.062 0.115 0.259 0.366 0.379
(0.375, −0.125, 0.25): −0.416 −0.304 −0.224 −0.110 −0.074 −0.038 0.032 0.076 0.102 0.253 0.363 0.385
(0.375, 0.125, −0.25): −0.441 −0.423 −0.315 −0.228 −0.120 −0.073 −0.040 −0.010 0.073 0.095 0.259 0.367 0.378
(0.375, 0.125, 0.25): −0.438 −0.312 −0.255 −0.096 −0.064 −0.013 0.012 0.071 0.111 0.261 0.364 0.383
(0.375, 0.375, −0.25): −0.441 −0.343 −0.137 −0.051 0.123 0.291 0.406
(0.375, 0.375, 0.25): −0.445 −0.347 −0.152 −0.083 0.126 0.289 0.389
```

With Gaussians of 0.15 eV this mesh has n = 12.7820 states per eV and spin, and its pairs of different states have the weight P = 151.1398 per eV².

As an example of the elements, these are the sizes in meV of pattern 1's ΔH among the levels nearest the Fermi level at (0.375, −0.125, 0.25), which lie at −0.110, −0.074, −0.038, 0.032, 0.076 and 0.102 eV:

```
Group 1
   0.36    4.23    3.68    1.75    2.27    3.05
   4.23    2.67    4.36    8.06    4.20    5.24
   3.68    4.36    4.34    7.24    7.45    5.60
   1.75    8.06    7.24    3.85    5.92    3.77
   2.27    4.20    7.45    5.92    0.76    1.63
   3.05    5.24    5.60    3.77    1.63    1.87
Group 2
   1.14    2.57    1.96    5.43    6.51    0.84
   2.57    7.27    3.35    3.09    3.75    2.21
   1.96    3.35    5.00    0.62    2.03    2.49
   5.43    3.09    0.62    0.12    4.99    2.44
   6.51    3.75    2.03    4.99    3.06    2.92
   0.84    2.21    2.49    2.44    2.92    3.64
Group 3
   2.67    4.50    4.95    1.82    4.94   10.05
   4.50    8.73    4.30    2.87    3.86    7.94
   4.95    4.30   11.02    8.37    5.69    5.46
   1.82    2.87    8.37    0.51    2.74    4.76
   4.94    3.86    5.69    2.74    8.74    5.11
  10.05    7.94    5.46    4.76    5.11    1.64
Group 4
   3.78    4.72    2.76    2.36   10.71    6.67
   4.72    6.13    1.92    2.84    5.32    1.43
   2.76    1.92    3.27    6.98    5.48    7.01
   2.36    2.84    6.98   16.63    5.50    3.10
  10.71    5.32    5.48    5.50    3.91    7.63
   6.67    1.43    7.01    3.10    7.63    2.88
Group 5
   8.36    5.28    8.93    7.96    7.09    4.91
   5.28   13.19    2.32    6.09    3.94    2.55
   8.93    2.32    1.89    7.32    6.43    4.92
   7.96    6.09    7.32    5.95    2.47    3.23
   7.09    3.94    6.43    2.47    0.95    5.09
   4.91    2.55    4.92    3.23    5.09    4.23
```

Pattern 1. VASP's last line for each group, forward and then reversed:

```
   1 F= -.12249562E+04 E0= -.12248046E+04  d E =-.303267E+00
   1 F= -.12249536E+04 E0= -.12247988E+04  d E =-.309698E+00
   1 F= -.12249497E+04 E0= -.12247956E+04  d E =-.308238E+00
   1 F= -.12249508E+04 E0= -.12247986E+04  d E =-.304484E+00
   1 F= -.12249177E+04 E0= -.12247665E+04  d E =-.302442E+00
   1 F= -.12249243E+04 E0= -.12247692E+04  d E =-.310262E+00
   1 F= -.12248948E+04 E0= -.12247408E+04  d E =-.307989E+00
   1 F= -.12248996E+04 E0= -.12247477E+04  d E =-.303965E+00
   1 F= -.12249108E+04 E0= -.12247587E+04  d E =-.304162E+00
   1 F= -.12248839E+04 E0= -.12247295E+04  d E =-.308790E+00
```

| Group | A² (meV) | DFT's work (meV) | S (meV²/eV²) | D (meV²) | Mean square (meV²) | Its λ |
| --- | --- | --- | --- | --- | --- | --- |
| 1 | 2.0703 | 26.38 | 3852.470 | 27.813 | 25.664 | 0.1090 |
| 2 | 1.2674 | 34.08 | 2542.060 | 15.475 | 16.719 | 0.1371 |
| 3 | 4.7071 | 91.95 | 4772.691 | 39.344 | 32.160 | 0.0745 |
| 4 | 3.8858 | 139.96 | 5455.196 | 30.281 | 35.658 | 0.1017 |
| 5 | 4.7675 | 139.45 | 4539.175 | 55.127 | 31.913 | 0.0734 |

Pattern 2. VASP's last line for each group, forward and then reversed:

```
   1 F= -.12249585E+04 E0= -.12248057E+04  d E =-.305569E+00
   1 F= -.12249570E+04 E0= -.12248036E+04  d E =-.306837E+00
   1 F= -.12249402E+04 E0= -.12247873E+04  d E =-.305881E+00
   1 F= -.12249448E+04 E0= -.12247915E+04  d E =-.306678E+00
   1 F= -.12249282E+04 E0= -.12247739E+04  d E =-.308699E+00
   1 F= -.12249209E+04 E0= -.12247691E+04  d E =-.303521E+00
   1 F= -.12249081E+04 E0= -.12247552E+04  d E =-.305921E+00
   1 F= -.12249077E+04 E0= -.12247547E+04  d E =-.306005E+00
   1 F= -.12249005E+04 E0= -.12247475E+04  d E =-.306085E+00
   1 F= -.12249046E+04 E0= -.12247515E+04  d E =-.306280E+00
```

| Group | A² (meV) | DFT's work (meV) | S (meV²/eV²) | D (meV²) | Mean square (meV²) | Its λ |
| --- | --- | --- | --- | --- | --- | --- |
| 1 | 1.5833 | 19.60 | 2833.629 | 14.592 | 18.437 | 0.1024 |
| 2 | 2.0165 | 49.42 | 3627.554 | 16.721 | 23.456 | 0.1209 |
| 3 | 4.2756 | 85.60 | 5179.601 | 33.573 | 34.218 | 0.0873 |
| 4 | 3.4207 | 118.41 | 5198.894 | 26.775 | 33.827 | 0.1096 |
| 5 | 4.2550 | 129.18 | 4545.932 | 42.831 | 31.033 | 0.0800 |

Pattern 3. VASP's last line for each group, forward and then reversed:

```
   1 F= -.12249595E+04 E0= -.12248075E+04  d E =-.303941E+00
   1 F= -.12249585E+04 E0= -.12248040E+04  d E =-.308912E+00
   1 F= -.12249345E+04 E0= -.12247824E+04  d E =-.304314E+00
   1 F= -.12249369E+04 E0= -.12247827E+04  d E =-.308407E+00
   1 F= -.12249337E+04 E0= -.12247780E+04  d E =-.311252E+00
   1 F= -.12249270E+04 E0= -.12247763E+04  d E =-.301339E+00
   1 F= -.12248985E+04 E0= -.12247468E+04  d E =-.303467E+00
   1 F= -.12248960E+04 E0= -.12247417E+04  d E =-.308592E+00
   1 F= -.12248670E+04 E0= -.12247173E+04  d E =-.299414E+00
   1 F= -.12248606E+04 E0= -.12247037E+04  d E =-.313764E+00
```

| Group | A² (meV) | DFT's work (meV) | S (meV²/eV²) | D (meV²) | Mean square (meV²) | Its λ |
| --- | --- | --- | --- | --- | --- | --- |
| 1 | 1.3163 | 18.24 | 2429.212 | 23.686 | 16.643 | 0.1112 |
| 2 | 2.1792 | 63.63 | 4034.304 | 27.357 | 26.742 | 0.1276 |
| 3 | 3.7435 | 74.08 | 3748.248 | 26.560 | 24.932 | 0.0727 |
| 4 | 3.9048 | 140.17 | 5215.998 | 38.465 | 34.807 | 0.0988 |
| 5 | 6.7345 | 206.65 | 6869.659 | 60.007 | 46.543 | 0.0758 |

Here N = 1 × 12.6951 = 12.6951 per eV, which is kept at every width. Averaged over the patterns:

| Group | r | Frequency times √r (THz) | λ at 0.05 eV | λ at 0.1 eV | λ at 0.15 eV | λ at 0.2 eV | λ at 0.3 eV |
| --- | --- | --- | --- | --- | --- | --- | --- |
| 1 | 1.444 | 1.67 | 0.1032 | 0.1036 | 0.1075 | 0.1085 | 0.1085 |
| 2 | 1.221 | 2.53 | 0.1095 | 0.1194 | 0.1285 | 0.1355 | 0.1452 |
| 3 | 1.164 | 3.37 | 0.0616 | 0.0715 | 0.0782 | 0.0830 | 0.0885 |
| 4 | 1.145 | 4.92 | 0.0859 | 0.0951 | 0.1034 | 0.1099 | 0.1185 |
| 5 | 1.158 | 6.54 | 0.0744 | 0.0736 | 0.0764 | 0.0796 | 0.0837 |
| Sum |  |  | 0.4346 | 0.4632 | 0.4940 | 0.5165 | 0.5443 |

### The coupling and the temperature

| Gaussians' width (eV) | States per eV and atom at the Fermi level | λ in 72 atoms, at a fixed density of states | λ in 36 atoms, at a fixed density of states |
| --- | --- | --- | --- |
| 0.05 | 0.7053 | 0.565 | 0.435 |
| 0.1 | 0.6643 | 0.565 | 0.463 |
| 0.15 | 0.6558 | 0.568 | 0.494 |
| 0.2 | 0.6659 | 0.577 | 0.517 |
| 0.3 | 0.6986 | 0.588 | 0.544 |

The main supercell's patterns give 0.579 and 0.558 at 0.15 eV, and their mean is λ = 0.568. Each group's standard deviation over the patterns, as a share of its mean and pooled over the supercells, is 0.05, 0.07, 0.09, 0.04 and 0.04. Times its part of λ and over √2, these give 0.0035, 0.0062, 0.0080, 0.0034 and 0.0032, which in quadrature are the sampling error. The other errors are the difference from the smaller supercell, the average's largest change over the widths at which its mesh keeps half its density of states, and the density of states' error, given above:

| Sampling | Difference from the smaller cell, its sampling included | Gaussians' width in the average | In the density of states | In quadrature |
| --- | --- | --- | --- | --- |
| 0.012 | 0.074 | 0.020 | 0.021 | 0.080 |

At 47.99 K for each THz the groups' frequencies are 72, 106, 142, 222 and 297 K. Weighted by their parts of λ, their logarithmic mean is ω_log = 150 K and their root mean square is ω₂ = 187 K.

Allen and Dynes's formula is Tc = f₁ f₂ (ω_log/1.2) exp[−1.04 (1 + λ)/(λ − μ* (1 + 0.62 λ))], with f₁ = [1 + (λ/(2.46 (1 + 3.8 μ*)))^(3/2)]^(1/3) and f₂ = 1 + (ω₂/ω_log − 1) λ²/(λ² + (1.82 (1 + 6.3 μ*) ω₂/ω_log)²). It is zero where the denominator isn't positive. For μ* = 0.1 the denominator is 0.433, f₁ = 1.022 and f₂ = 1.006. In K, at λ and at the two ends of its bar:

| Coulomb repulsion μ*, a setting | At λ = 0.57 | At λ = 0.49 | At λ = 0.65 |
| --- | --- | --- | --- |
| 0 | 7.5 | 5.5 | 9.5 |
| 0.1 | 3.0 | 1.7 | 4.4 |
| 0.13 | 2.0 | 0.99 | 3.3 |
| 0.16 | 1.2 | 0.50 | 2.3 |

The electrons' heat capacity is γT, with γ = (π²k²/3) × 0.7053 per eV and atom × (1 + λ) = 2.607 mJ/K² for a mole of atoms.

The density's relative error, 0.036, moves both factors, and λ's other errors come to 0.078, so γ's bar is 1.662 × √(0.078² + [0.036 × (1 + 2λ)]²) = 0.182 mJ/K². The smaller supercell has ω_log = 154 K.

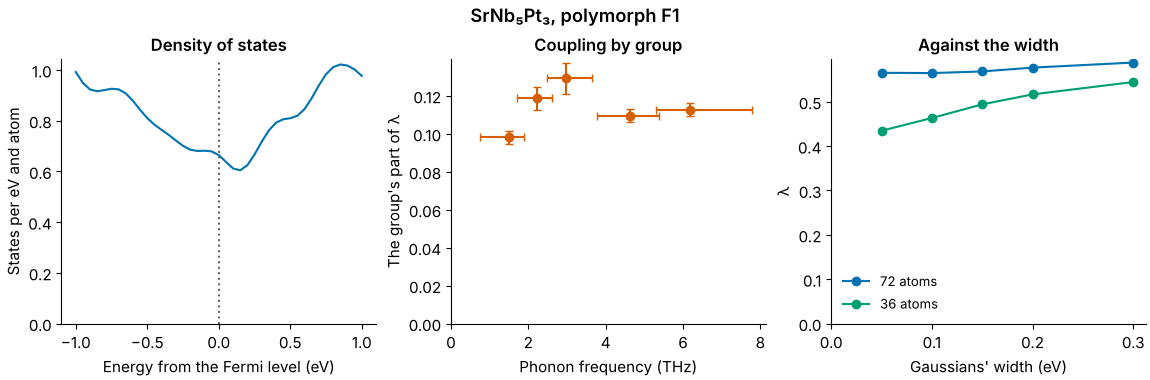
The density of states of both spins, with Gaussians of 0.1 eV (left). Each group of phonons' part of the coupling λ in the main supercell, with its range of frequencies and its sampling error (middle). The whole of λ against the width of the Gaussians that stand for the Fermi surface, at a fixed density of states (right).

### Limits

The main supercell holds 2 of the phonons' wave vectors, and the smaller one Γ alone. In the smaller one, pairs of different states have 93% of the weight, against 94% in the main one, and the states' own shifts stand in for the rest.

The Coulomb repulsion μ* wasn't calculated, so the temperature is given for several settings, and always with the same mean phonon.

Every mode takes its group's mean correction to the stiffness, though the coupling itself softens the modes that couple most. Using the mean therefore tends to underestimate λ, which no bar covers.

The theory is isotropic and harmonic. Spin polarisation, spin fluctuations and spin–orbit coupling are left out, and no bar covers those or the functional's error.

### Wall time and hardware

Phonons by finite displacements in PET-MAD, supercells of 72 and 36 atoms: 68 s of wall time on 16 virtual x86-64 CPUs (AMD EPYC), loading included
VASP, r²SCAN+rVV10, 36 atoms on 96 wave vectors: 3071 s of wall time on 60 virtual x86-64 CPUs
VASP, r²SCAN+rVV10, displaced supercell of 72 atoms on 9 wave vectors: a median of 1345 s of wall time each over 20 runs, on 60 virtual x86-64 CPUs
VASP, r²SCAN+rVV10, displaced supercell of 36 atoms on 16 wave vectors: a median of 363 s of wall time each over 30 runs, on 60 virtual x86-64 CPUs
